# Thermoelectric transport: Ca2Hf3Se8S24, polymorph S2

The bands are VASP's, in r²SCAN, with a Hubbard U where the polymorph has one.

The nominal charges in Ca2Hf3Se8S24 are Ca +2, Hf +4, Se +4 and S -2.

## Thermoelectric transport in Ca2Hf3Se8S24 (S2)

The values are those of state S2, which stands for the polymorph. The bands, and any rates of scattering, are those of the calculation of the carriers.

### From the bands alone

The Seebeck coefficient S is the mean entropy that a carrier takes with it, over its charge. It depends on how the time between collisions changes with energy, and not on its size, so with few carriers, all of one kind, the bands nearly settle it. Rigid bands are filled to each doping. Two simple models show how much it hangs on the scattering: one time for all carriers, and a rate in proportion to the density of states, as sound waves give. σ/τ is the conductivity for each second of that one time. A mean S is tr(σS)/tr σ, in which each direction counts by its conductivity, so off-diagonal terms can put it outside the three entries shown. The second model's rate can turn the sign of S, which is that model's doing and no prediction. Where heat excites about as many carriers as the doping gives, electrons and holes cancel in S, which then hangs on the gap and on the ratio of their times.

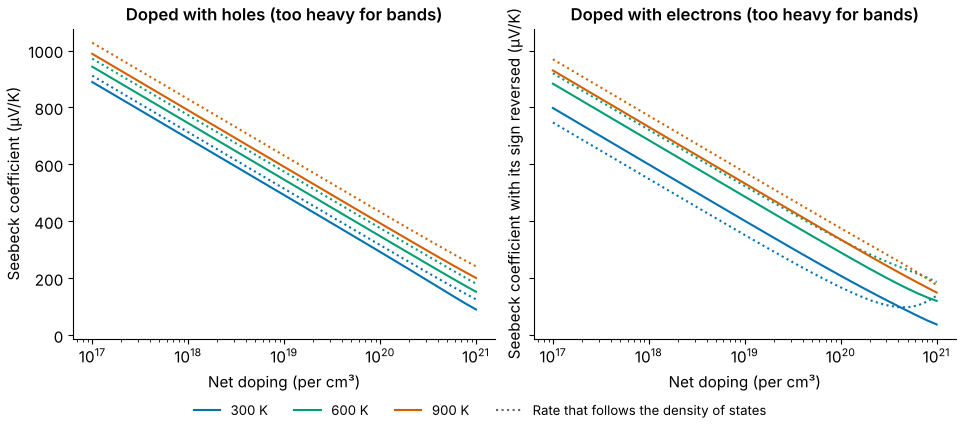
The Seebeck coefficient of Ca2Hf3Se8S24 (S2) from its bands alone, for grains side by side. Solid lines give every carrier the same time between collisions, and dotted ones a rate of scattering in proportion to the density of states. Where the carriers are too heavy for bands, the values are only formal.

With holes, which are too heavy for band transport, so that these are formal values, BoltzTraP2's sums give the following, with S in μV/K:

| T (K) | Net doping per cm³ | Fermi level into the band (eV) | S xx | S yy | S zz | Mean S | Mean S in the second model | σ/τ (S/(m s)) |
| --- | --- | --- | --- | --- | --- | --- | --- | --- |
| 300 | 10¹⁷ | −0.240 | +895 | +894 | +895 | +889 | +912 | 8.63×10¹³ |
| 300 | 3×10¹⁷ | −0.211 | +801 | +800 | +801 | +795 | +817 | 2.59×10¹⁴ |
| 300 | 10¹⁸ | −0.180 | +697 | +696 | +697 | +691 | +713 | 8.62×10¹⁴ |
| 300 | 3×10¹⁸ | −0.152 | +602 | +601 | +602 | +596 | +618 | 2.58×10¹⁵ |
| 300 | 10¹⁹ | −0.121 | +498 | +497 | +498 | +492 | +515 | 8.59×10¹⁵ |
| 300 | 3×10¹⁹ | −0.092 | +404 | +402 | +403 | +397 | +420 | 2.56×10¹⁶ |
| 300 | 10²⁰ | −0.060 | +299 | +298 | +298 | +293 | +317 | 8.32×10¹⁶ |
| 300 | 3×10²⁰ | −0.029 | +203 | +202 | +198 | +196 | +224 | 2.31×10¹⁷ |
| 300 | 10²¹ | +0.014 | +102 | +101 | +81 | +91 | +126 | 5.80×10¹⁷ |
| 600 | 10¹⁷ | −0.506 | +935 | +944 | +961 | +943 | +971 | 5.45×10¹³ |
| 600 | 3×10¹⁷ | −0.449 | +841 | +849 | +866 | +849 | +877 | 1.63×10¹⁴ |
| 600 | 10¹⁸ | −0.387 | +737 | +745 | +762 | +745 | +773 | 5.45×10¹⁴ |
| 600 | 3×10¹⁸ | −0.330 | +642 | +650 | +668 | +650 | +678 | 1.63×10¹⁵ |
| 600 | 10¹⁹ | −0.268 | +539 | +547 | +564 | +546 | +575 | 5.44×10¹⁵ |
| 600 | 3×10¹⁹ | −0.211 | +444 | +452 | +469 | +452 | +480 | 1.62×10¹⁶ |
| 600 | 10²⁰ | −0.147 | +340 | +348 | +366 | +348 | +376 | 5.34×10¹⁶ |
| 600 | 3×10²⁰ | −0.087 | +244 | +253 | +273 | +254 | +282 | 1.54×10¹⁷ |
| 600 | 10²¹ | −0.010 | +135 | +148 | +180 | +153 | +181 | 4.52×10¹⁷ |
| 900 | 10¹⁷ | −0.781 | +960 | +979 | +1023 | +988 | +1027 | 4.56×10¹³ |
| 900 | 3×10¹⁷ | −0.696 | +865 | +885 | +929 | +894 | +933 | 1.37×10¹⁴ |
| 900 | 10¹⁸ | −0.603 | +762 | +781 | +825 | +790 | +829 | 4.56×10¹⁴ |
| 900 | 3×10¹⁸ | −0.517 | +667 | +686 | +730 | +695 | +735 | 1.37×10¹⁵ |
| 900 | 10¹⁹ | −0.424 | +563 | +583 | +627 | +592 | +631 | 4.55×10¹⁵ |
| 900 | 3×10¹⁹ | −0.338 | +468 | +488 | +532 | +497 | +536 | 1.36×10¹⁶ |
| 900 | 10²⁰ | −0.243 | +364 | +384 | +429 | +394 | +433 | 4.51×10¹⁶ |
| 900 | 3×10²⁰ | −0.154 | +269 | +290 | +337 | +300 | +340 | 1.32×10¹⁷ |
| 900 | 10²¹ | −0.045 | +163 | +187 | +241 | +201 | +242 | 4.13×10¹⁷ |

With four different tenths of the k-points left out of the fit, the mean S at 300 K and 10¹⁹ holes per cm³ is +492.1, +491.8, +492.5 and +492.4.

With electrons, which are too heavy for band transport, so that these are formal values, BoltzTraP2's sums give the following, with S in μV/K:

| T (K) | Net doping per cm³ | Fermi level into the band (eV) | S xx | S yy | S zz | Mean S | Mean S in the second model | σ/τ (S/(m s)) |
| --- | --- | --- | --- | --- | --- | --- | --- | --- |
| 300 | 10¹⁷ | −0.186 | −782 | −809 | −792 | −798 | −747 | 6.66×10¹⁴ |
| 300 | 3×10¹⁷ | −0.158 | −688 | −715 | −697 | −703 | −653 | 2.00×10¹⁵ |
| 300 | 10¹⁸ | −0.127 | −584 | −611 | −594 | −600 | −549 | 6.65×10¹⁵ |
| 300 | 3×10¹⁸ | −0.098 | −489 | −517 | −499 | −505 | −455 | 1.99×10¹⁶ |
| 300 | 10¹⁹ | −0.067 | −386 | −413 | −396 | −402 | −352 | 6.58×10¹⁶ |
| 300 | 3×10¹⁹ | −0.037 | −292 | −320 | −303 | −309 | −261 | 1.93×10¹⁷ |
| 300 | 10²⁰ | −0.003 | −192 | −220 | −206 | −209 | −168 | 5.94×10¹⁷ |
| 300 | 3×10²⁰ | +0.034 | −105 | −135 | −121 | −123 | −106 | 1.46×10¹⁸ |
| 300 | 10²¹ | +0.089 | −14 | −64 | −7 | −38 | −139 | 2.74×10¹⁸ |
| 600 | 10¹⁷ | −0.434 | −856 | −910 | −844 | −883 | −920 | 3.80×10¹⁴ |
| 600 | 3×10¹⁷ | −0.377 | −761 | −816 | −749 | −789 | −825 | 1.14×10¹⁵ |
| 600 | 10¹⁸ | −0.315 | −657 | −712 | −645 | −685 | −722 | 3.80×10¹⁵ |
| 600 | 3×10¹⁸ | −0.258 | −563 | −617 | −551 | −590 | −627 | 1.14×10¹⁶ |
| 600 | 10¹⁹ | −0.196 | −459 | −514 | −447 | −487 | −524 | 3.79×10¹⁶ |
| 600 | 3×10¹⁹ | −0.138 | −365 | −420 | −352 | −393 | −432 | 1.12×10¹⁷ |
| 600 | 10²⁰ | −0.073 | −262 | −319 | −247 | −291 | −335 | 3.62×10¹⁷ |
| 600 | 3×10²⁰ | −0.010 | −169 | −231 | −149 | −202 | −259 | 9.91×10¹⁷ |
| 600 | 10²¹ | +0.081 | −76 | −150 | −24 | −121 | −187 | 2.62×10¹⁸ |
| 900 | 10¹⁷ | −0.692 | −894 | −956 | −865 | −930 | −969 | 3.19×10¹⁴ |
| 900 | 3×10¹⁷ | −0.607 | −799 | −861 | −770 | −835 | −875 | 9.56×10¹⁴ |
| 900 | 10¹⁸ | −0.514 | −695 | −757 | −666 | −732 | −771 | 3.19×10¹⁵ |
| 900 | 3×10¹⁸ | −0.428 | −601 | −663 | −572 | −637 | −676 | 9.55×10¹⁵ |
| 900 | 10¹⁹ | −0.335 | −497 | −559 | −468 | −533 | −573 | 3.18×10¹⁶ |
| 900 | 3×10¹⁹ | −0.249 | −402 | −464 | −373 | −439 | −478 | 9.49×10¹⁶ |
| 900 | 10²⁰ | −0.153 | −299 | −361 | −268 | −336 | −376 | 3.11×10¹⁷ |
| 900 | 3×10²⁰ | −0.059 | −205 | −269 | −169 | −245 | −284 | 8.98×10¹⁷ |
| 900 | 10²¹ | +0.067 | −106 | −167 | −52 | −150 | −176 | 2.76×10¹⁸ |

With four different tenths of the k-points left out of the fit, the mean S at 300 K and 10¹⁹ electrons per cm³ is −402.0, −401.5, −403.2 and −401.9.

### Limits

The error bar on a Seebeck coefficient from the bands alone is its largest change when a tenth of the k-points is left out of the fit. That covers the sampling alone, and not the functional or the model. Spin–orbit coupling is left out of S2, though heavy elements make up much of a band edge in the run that relaxed the cell, so that side's mass is uncertain. No power factor is given for holes. The holes' conductivity mass is over 3 electron masses, so they would go only about an atomic spacing between collisions, and band transport doesn't describe them. No power factor is given for electrons. The electrons' conductivity mass is over 3 electron masses, so they would go only about an atomic spacing between collisions, and band transport doesn't describe them. The holes are so heavy that they may hop, and the Seebeck coefficient of a band then doesn't apply. The electrons are so heavy that they may hop, and the Seebeck coefficient of a band then doesn't apply. The bands are taken as rigid, and as they are at 0 K. Whether the crystal can be doped so far, or survives these temperatures, isn't decided here.
